# The electronic properties of each polymorph of CoRe6Au

CoRe6Au is treated as an alloy, with no charges. A search with a learned interatomic potential found its low states, of which a few were chosen to stand for the rest. The states were relaxed in DFT (VASP 6.6.1, r²SCAN+rVV10, PAW, a cutoff of 600 eV, no spin-orbit coupling and no U), keeping their symmetry. They were picked by the potential's energies, as the lowest states of the close polymorphs and of some unlike ones, with samples of the orderings, so some low states are left out. The relaxations used a coarser k-mesh than the final energies and bands. Spins started parallel, so other magnetic orders weren't tried here. A structure is given by its space group, its conventional cell in Å and degrees, and one atom of each site, with its Wyckoff position and fractional coordinates. Wave vectors and meshes refer to the primitive cell that was calculated, which isn't always the one printed. An atom's neighbours are those within 1.2 times the distance of its nearest, with each distance scaled by the two atoms' covalent radii, and any within the sum of those radii.

The states, with their space group (at a looser tolerance than in the listed structures), their energy in meV per atom above the lowest in DFT and in the learned potential, their volume in Å³/atom, and their r²SCAN+rVV10 gap in eV:
F1-1 (one ordering of polymorph F1), Pmmn: 0.0, 0.0, 14.18, metal
F1-5 (an ordering of polymorph F1), P-1: +3.4, +2.0, 14.16, metal
F1-41 (an ordering of polymorph F1), P1: +5.0, +3.2, 14.18, metal
F1-135 (an ordering of polymorph F1), P1: +8.8, +4.2, 14.10, metal, not fully relaxed
F1-SQS (a special quasirandom structure of polymorph F1), C2: +9.1, +5.4, 14.17, metal

The polymorphs in DFT, with the static energy of the lowest state calculated for each, in meV per atom above the lowest of all and then against the competing mixture:
F1: 0.0, +71.0
Of the potential's leading polymorphs, F3, S2426, S2497 and S2543 have no DFT result.
In static DFT CoRe6Au lies 71.0 meV/atom above Au, Re and CoRe3, which are DFT's lowest mixture of the solids that the potential put in a mixture at any temperature. With the potential's free energies shifted by DFT, the lowest polymorph with DFT and its free energy above the products in meV per atom are F1 at +74.9 at 100 K, F1 at +81.0 at 300 K, F1 at +86.7 at 450 K, F1 at +92.0 at 600 K and F1 at +102.1 at 900 K. On that basis, at 100 and 300 K CoRe6Au is unstable, and would split into Au, CoRe3 and Re; at 450, 600 and 900 K it is unstable, and would split into Au, Co and Re.

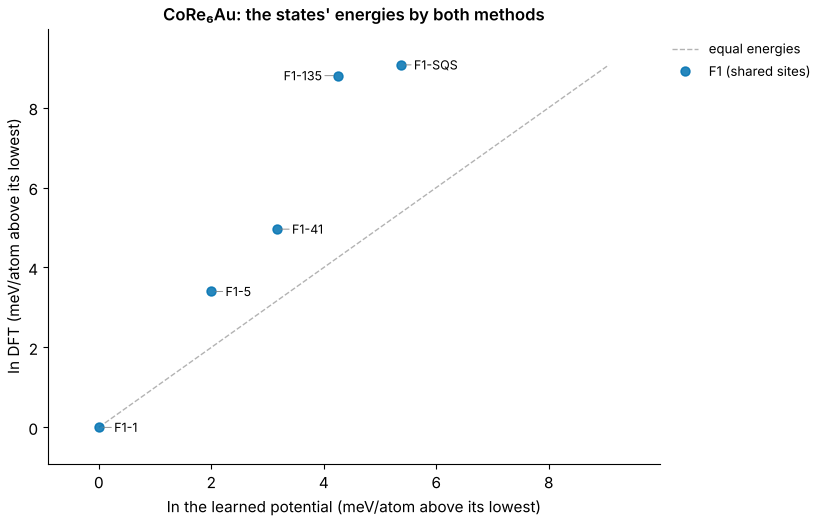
The static energies of the 5 states calculated in r²SCAN+rVV10 against the learned potential's, by polymorph. Both put F1-1 lowest. After a common shift the two differ by 1.6 meV/atom, as a root mean square.

## Each polymorph's properties

Each polymorph has its own properties, averaged over its own orderings and no others. An ordering's share is the potential's, for all the orderings that it stands for, times the Boltzmann factor of what DFT changes in the energy of its cell. Where one ordering's DFT energy is rough, its polymorph keeps the potential's shares, and DFT moves no weight. An error of 1 meV per atom in a large cell is several kT, so DFT's shares can fall on one ordering by chance, and the average under the potential's own shares follows in brackets. The spread is that over the orderings. The polymorphs' properties are for static structures, with no thermal expansion and no shift of the gap by vibrations.

Polymorph F1 at 100 K: F1-1 100%. That is 1.0 effective orderings, and the weights are the potential's.
volume: 14.18 Å³/atom, spread 0.00 (14.18)
share that is metallic: 1.00
r²SCAN+rVV10 gap: 0.000 eV
density of states at the Fermi level: 0.388 per eV and atom, spread 0.001 (0.388)

Polymorph F1 at 200 K: F1-1 83%, F1-5 15%, F1-41 1.2%. That is 1.4 effective orderings, and the weights are the potential's.
volume: 14.18 Å³/atom, spread 0.01 (14.18)
share that is metallic: 1.00
r²SCAN+rVV10 gap: 0.000 eV
density of states at the Fermi level: 0.384 per eV and atom, spread 0.007 (0.384)

Polymorph F1 at 450 K: F1-5 48%, F1-41 31%, F1-135 16%, F1-1 4.9%. That is 2.8 effective orderings, and the weights are the potential's.
volume: 14.16 Å³/atom, spread 0.03 (14.16)
share that is metallic: 1.00
r²SCAN+rVV10 gap: 0.000 eV
density of states at the Fermi level: 0.375 per eV and atom, spread 0.011 (0.375)

Polymorph F1 at 600 K: F1-5 36%, F1-41 35%, F1-135 27%, F1-1 1.5%. That is 3.0 effective orderings, and the weights are the potential's.
volume: 14.15 Å³/atom, spread 0.03 (14.15)
share that is metallic: 1.00
r²SCAN+rVV10 gap: 0.000 eV
density of states at the Fermi level: 0.378 per eV and atom, spread 0.012 (0.378)

Polymorph F1 at 750 K: F1-135 35%, F1-41 35%, F1-5 29%. That is 3.0 effective orderings, and the weights are the potential's.
volume: 14.15 Å³/atom, spread 0.03 (14.15)
share that is metallic: 1.00
r²SCAN+rVV10 gap: 0.000 eV
density of states at the Fermi level: 0.380 per eV and atom, spread 0.013 (0.380)

Polymorph F1 at 900 K: F1-135 41%, F1-41 35%, F1-5 24%. That is 2.9 effective orderings, and the weights are the potential's.
volume: 14.14 Å³/atom, spread 0.04 (14.14)
share that is metallic: 1.00
r²SCAN+rVV10 gap: 0.000 eV
density of states at the Fermi level: 0.381 per eV and atom, spread 0.013 (0.381)

Polymorph F1 at 1050 K: F1-135 45%, F1-41 34%, F1-5 21%. That is 2.8 effective orderings, and the weights are the potential's.
volume: 14.14 Å³/atom, spread 0.04 (14.14)
share that is metallic: 1.00
r²SCAN+rVV10 gap: 0.000 eV
density of states at the Fermi level: 0.383 per eV and atom, spread 0.013 (0.383)

Polymorph F1 at 1200 K: F1-135 48%, F1-41 33%, F1-5 19%. That is 2.7 effective orderings, and the weights are the potential's.
volume: 14.14 Å³/atom, spread 0.04 (14.14)
share that is metallic: 1.00
r²SCAN+rVV10 gap: 0.000 eV
density of states at the Fermi level: 0.383 per eV and atom, spread 0.013 (0.383)

Polymorph F1 at 1500 K: F1-135 53%, F1-41 31%, F1-5 16%. That is 2.5 effective orderings, and the weights are the potential's.
volume: 14.14 Å³/atom, spread 0.04 (14.14)
share that is metallic: 1.00
r²SCAN+rVV10 gap: 0.000 eV
density of states at the Fermi level: 0.385 per eV and atom, spread 0.013 (0.385)

Polymorph F1 at 1800 K: F1-135 56%, F1-41 30%, F1-5 14%. That is 2.4 effective orderings, and the weights are the potential's.
volume: 14.13 Å³/atom, spread 0.04 (14.13)
share that is metallic: 1.00
r²SCAN+rVV10 gap: 0.000 eV
density of states at the Fermi level: 0.386 per eV and atom, spread 0.013 (0.386)

The average density of states at the Fermi level of polymorph F1 at 900 K, as each ordering's share times its value:
F1-135: 0.4093 × 0.397 = 0.1623
F1-41: 0.3455 × 0.373 = 0.1289
F1-5: 0.2411 × 0.367 = 0.0886
F1-1: 0.0040 × 0.388 = 0.0016
The sum is 0.3814 over shares of 0.9999, which gives 0.381 per eV and atom.

The mean density of states of polymorph F1 at 300 K, per eV and atom, every 0.2 eV from -8 eV, with each ordering's valence top or Fermi level at 0:
0.61 0.81 0.88 1.00 1.03 0.94 0.88 0.83 0.67 0.55 0.55 0.65 0.72 0.75 0.72 0.69 0.75 0.79 0.84 1.01 1.11 1.07 1.13 1.18 1.11 0.97 0.90 0.92 0.97 1.08 1.15 1.33 1.45 1.44 1.35 1.21 1.02 0.88 0.81 0.50 0.34 0.42 0.41 0.45 0.60 0.66 0.72 0.77 1.01 1.42 1.44 1.18

The mean density of states of polymorph F1 at 900 K, per eV and atom, every 0.2 eV from -8 eV, with each ordering's valence top or Fermi level at 0:
0.62 0.81 0.91 1.04 1.06 0.96 0.85 0.79 0.65 0.51 0.52 0.60 0.70 0.74 0.71 0.74 0.79 0.82 0.87 1.00 1.07 1.06 1.07 1.16 1.12 1.01 0.93 0.90 0.95 1.06 1.14 1.30 1.43 1.46 1.40 1.23 1.03 0.91 0.84 0.50 0.35 0.40 0.40 0.40 0.59 0.68 0.70 0.78 0.98 1.34 1.45 1.23

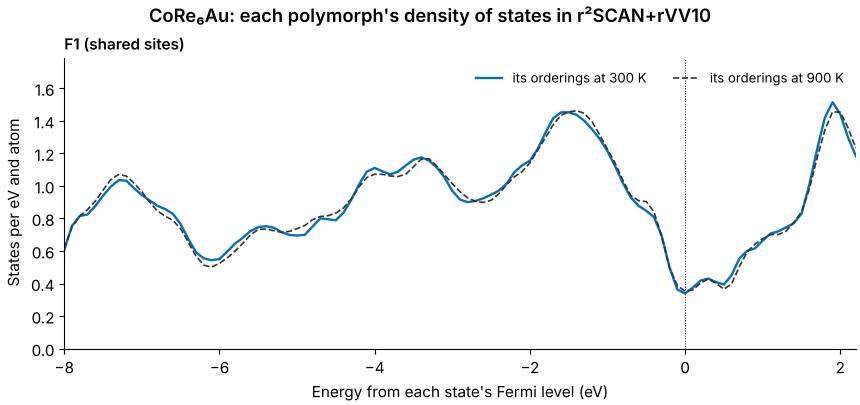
The density of states of F1. F1 is averaged over its own static orderings, as weighted at 300 and 900 K. Each state's Fermi level is put at 0, and each is smeared by 0.1 eV.
